# The search for the structures of Na4SrTe2F2

The nominal charges in Na4SrTe2F2 are Na +1, Sr +2, Te -2 and F -1. A search relaxed 32439 starts, in cells of up to 54 atoms, and found 2865 distinct states, numbered from the lowest. These energies come from a learned interatomic potential, not from DFT, and are for static structures at zero pressure. They are in meV per atom above the lowest state. A structure is given by its space group, its conventional cell in Å and degrees, and one atom of each site, with its Wyckoff position and fractional coordinates. Wave vectors and meshes refer to the primitive cell that was calculated, which isn't always the one printed. An atom's neighbours are those within 1.2 times the distance of its nearest, with each distance scaled by the two atoms' covalent radii, and any within the sum of those radii.

## The course of the search

Of the states, 1 lies within 5 meV/atom of the lowest, 5 within 10, 77 within 25, 1017 within 50 and 2516 within 100. After the first search, 3 more lineages each began from starts of their own, and then all were merged. Before the merger the first search ended at +16.8 meV/atom, and the others at 0.0, +24.3 and +24.3. Of the single starts from known types or random cells, 1 relaxed straight to the lowest state, or were merged with one that did; a search can also get there by changing other states. Within 50 meV/atom of it, starts reached 1008 states, 676 of them only once and 80 twice. By the Chao1 estimate about 2817 more in that range were missed.

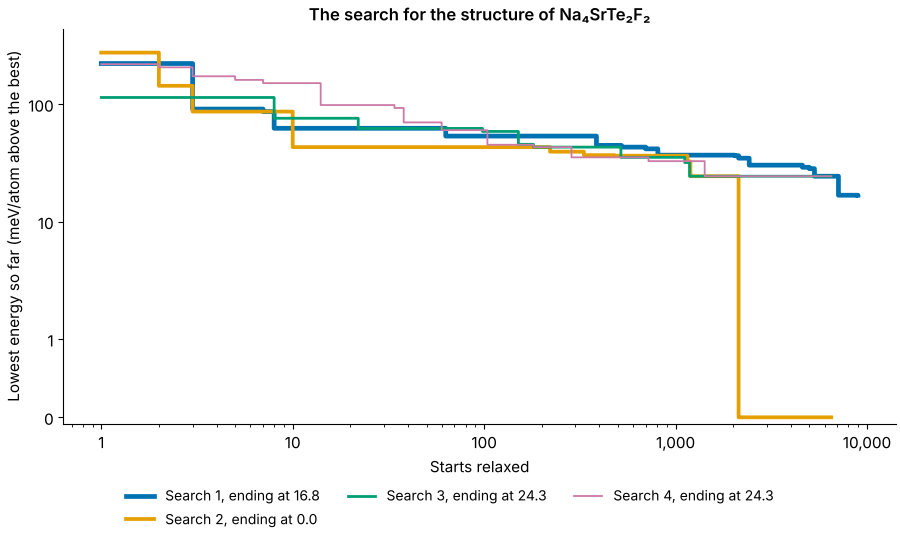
The lowest energy against the number of starts in 4 independent searches, which ended at 16.8, 0.0, 24.3 and 24.3 meV/atom above the lowest state. They were then merged, and 3,960 more starts, not shown, found nothing lower. The energy axis is linear up to 1 meV/atom and logarithmic above.

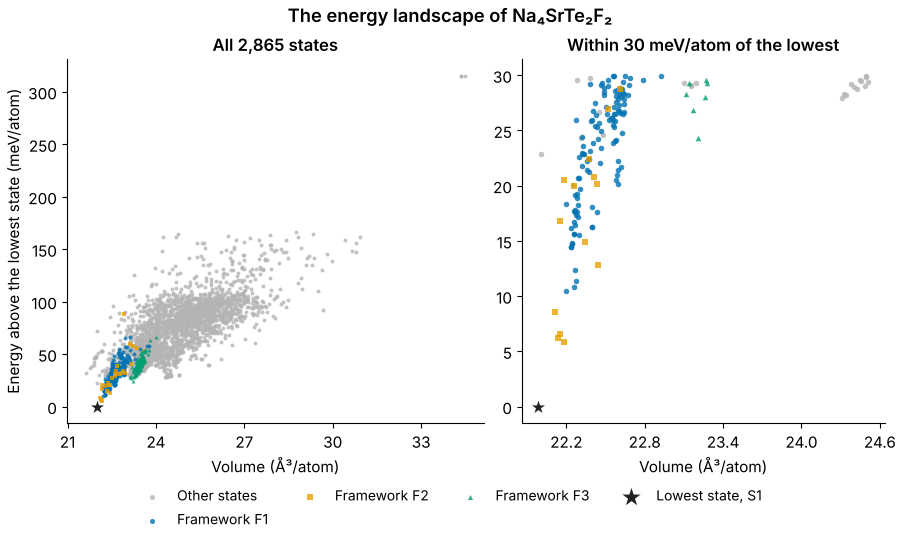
The energy and volume of the 2,865 states that the search relaxed fully, of which 162 lie within 30 meV/atom of the lowest. The lowest, S1, has space group Cmcm and 21.98 Å³/atom. Only the lower starts were followed to the end, so high states are under-counted. A framework's colour marks any state that loosely matches its geometry, in a cell of any size.

## The low-lying structures

S1, with 18 atoms in the cell that was calculated:
Cmcm; a 4.547, b 26.339, c 6.609, α 90.0, β 90.0, γ 90.0
Na 8f 0.000 0.624 0.498
Na 4c 0.000 0.939 0.750
Na 4b 0.500 0.000 0.500
Sr 4c 0.500 0.713 0.750
Te 4c 0.000 0.937 0.250
Te 4c 0.000 0.811 0.750
F 4c 0.000 0.679 0.750
F 4c 0.500 0.937 0.750
Na has 6 Te/F at 2.21–3.35 Å; Sr has 6 Te/F at 2.44–3.44 Å.
Volume 21.98 Å³/atom. Energy 0.0 meV/atom.
By those neighbours, the Na polyhedra share corners, edges and faces with one another and form sheets; the Sr polyhedra share corners and edges with one another and form sheets. All the bonds between cations and anions together form a three-dimensional network.

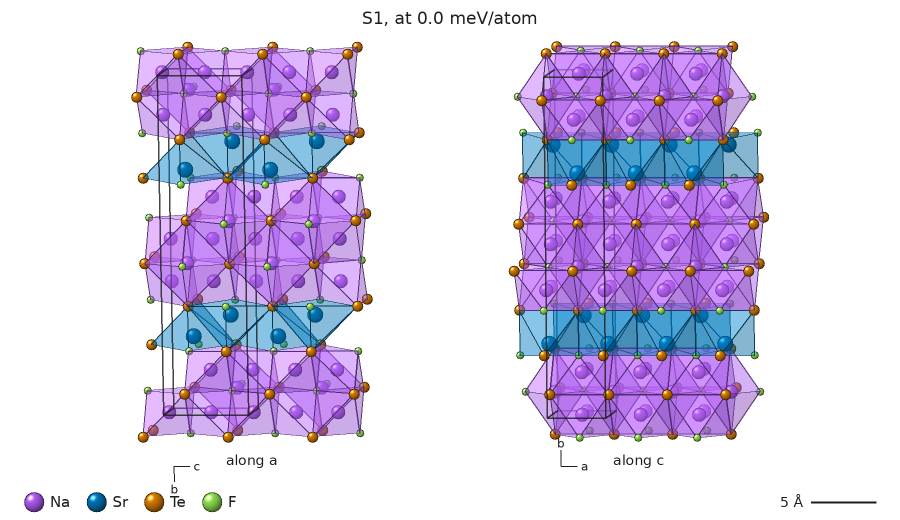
S1, at 0.0 meV/atom, seen along a (left) and along c (right), with its conventional cell outlined. Polyhedra are drawn round Na and Sr.

S2, with 54 atoms in the cell that was calculated:
Pm; a 13.895, b 4.635, c 19.073, α 90.0, β 102.8, γ 90.0
Na 1a 0.719 0.000 0.009
Na 1a 0.180 0.000 0.494
Na 1b 0.808 0.500 0.941
Na 1a 0.438 0.000 0.247
Na 1b 0.604 0.500 0.245
Na 1b 0.145 0.500 0.375
Na 1b 0.392 0.500 0.122
Na 1b 0.354 0.500 0.497
Na 1b 0.886 0.500 0.642
Na 1a 0.330 0.000 0.978
Na 1a 0.846 0.000 0.502
Na 1a 0.108 0.000 0.251
Na 1b 0.272 0.500 0.249
Na 1b 0.806 0.500 0.375
Na 1b 0.068 0.500 0.128
Na 1b 0.008 0.500 0.498
Na 1b 0.564 0.500 0.640
Na 1a 0.520 0.000 0.501
Na 1b 0.189 0.500 0.984
Na 1a 0.773 0.000 0.250
Na 1b 0.941 0.500 0.252
Na 1b 0.481 0.500 0.373
Na 1b 0.744 0.500 0.127
Na 1b 0.683 0.500 0.502
Sr 1a 0.771 0.000 0.793
Sr 1b 0.225 0.500 0.640
Sr 1a 0.442 0.000 0.797
Sr 1b 0.516 0.500 0.974
Sr 1a 0.109 0.000 0.802
Sr 1a 0.005 0.000 0.980
Te 1b 0.612 0.500 0.818
Te 1a 0.385 0.000 0.620
Te 1a 0.311 0.000 0.375
Te 1a 0.567 0.000 0.118
Te 1b 0.281 0.500 0.816
Te 1a 0.053 0.000 0.623
Te 1a 0.978 0.000 0.376
Te 1a 0.230 0.000 0.123
Te 1b 0.947 0.500 0.823
Te 1a 0.719 0.000 0.621
Te 1a 0.642 0.000 0.371
Te 1a 0.906 0.000 0.129
F 1b 0.356 0.500 0.003
F 1a 0.822 0.000 0.930
F 1b 0.183 0.500 0.505
F 1b 0.438 0.500 0.247
F 1b 0.036 0.500 0.008
F 1a 0.472 0.000 0.928
F 1b 0.847 0.500 0.499
F 1b 0.107 0.500 0.253
F 1b 0.696 0.500 0.007
F 1a 0.155 0.000 0.932
F 1b 0.517 0.500 0.498
F 1b 0.773 0.500 0.250
Na has 5 to 8 Te/F at 2.20–3.81 Å (uncounted ones from 3.14); Sr has 6 to 8 Te/F at 2.40–3.73 Å.
Volume 22.18 Å³/atom. Energy +5.8 meV/atom.
By those neighbours, the Na polyhedra share corners, edges and faces with one another and form a three-dimensional network; the Sr polyhedra share corners, edges and faces with one another and form sheets. All the bonds between cations and anions together form a three-dimensional network.

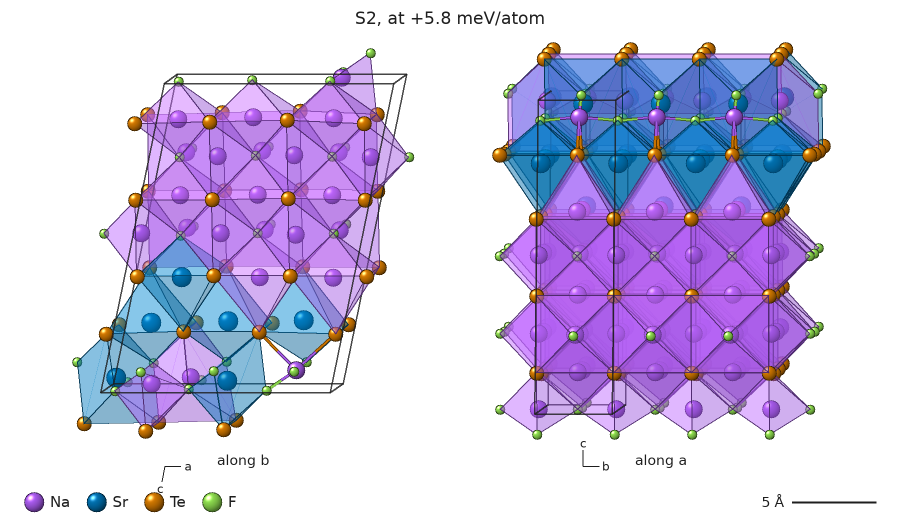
S2, at +5.8 meV/atom, seen along b (left) and along a (right), with its conventional cell outlined. Polyhedra are drawn round Na and Sr where four to nine neighbours enclose it.

S3, with 54 atoms in the cell that was calculated:
Pm; a 13.856, b 4.638, c 19.160, α 90.0, β 103.9, γ 90.0
Na 1a 0.238 0.000 0.640
Na 1b 0.717 0.500 0.002
Na 1b 0.189 0.500 0.501
Na 1a 0.837 0.000 0.960
Na 1b 0.433 0.500 0.246
Na 1a 0.600 0.000 0.246
Na 1a 0.148 0.000 0.375
Na 1a 0.393 0.000 0.121
Na 1a 0.353 0.000 0.502
Na 1b 0.344 0.500 0.977
Na 1b 0.848 0.500 0.495
Na 1b 0.102 0.500 0.251
Na 1a 0.266 0.000 0.245
Na 1a 0.807 0.000 0.374
Na 1a 0.049 0.000 0.127
Na 1a 0.023 0.000 0.498
Na 1a 0.558 0.000 0.644
Na 1b 0.987 0.500 0.003
Na 1b 0.514 0.500 0.501
Na 1b 0.768 0.500 0.250
Na 1a 0.936 0.000 0.254
Na 1a 0.472 0.000 0.373
Na 1a 0.737 0.000 0.127
Na 1a 0.677 0.000 0.498
Sr 1b 0.782 0.500 0.804
Sr 1b 0.448 0.500 0.792
Sr 1a 0.897 0.000 0.641
Sr 1a 0.518 0.000 0.970
Sr 1b 0.122 0.500 0.795
Sr 1a 0.167 0.000 0.973
Te 1a 0.621 0.000 0.820
Te 1b 0.391 0.500 0.619
Te 1b 0.309 0.500 0.370
Te 1b 0.559 0.500 0.116
Te 1a 0.291 0.000 0.818
Te 1b 0.056 0.500 0.620
Te 1b 0.976 0.500 0.377
Te 1b 0.220 0.500 0.115
Te 1a 0.960 0.000 0.818
Te 1b 0.725 0.500 0.623
Te 1b 0.641 0.500 0.373
Te 1b 0.896 0.500 0.135
F 1a 0.352 0.000 0.001
F 1b 0.830 0.500 0.934
F 1a 0.186 0.000 0.498
F 1a 0.433 0.000 0.244
F 1a 0.010 0.000 0.006
F 1b 0.482 0.500 0.927
F 1a 0.850 0.000 0.505
F 1a 0.103 0.000 0.251
F 1a 0.697 0.000 0.007
F 1b 0.171 0.500 0.928
F 1a 0.515 0.000 0.496
F 1a 0.766 0.000 0.251
Na has 5 to 8 Te/F at 2.23–3.76 Å (uncounted ones from 3.21); Sr has 6 or 8 Te/F at 2.41–3.77 Å.
Volume 22.14 Å³/atom. Energy +6.2 meV/atom.
By those neighbours, the Na polyhedra share corners, edges and faces with one another and form a three-dimensional network; the Sr polyhedra share corners, edges and faces with one another and form sheets. All the bonds between cations and anions together form a three-dimensional network.

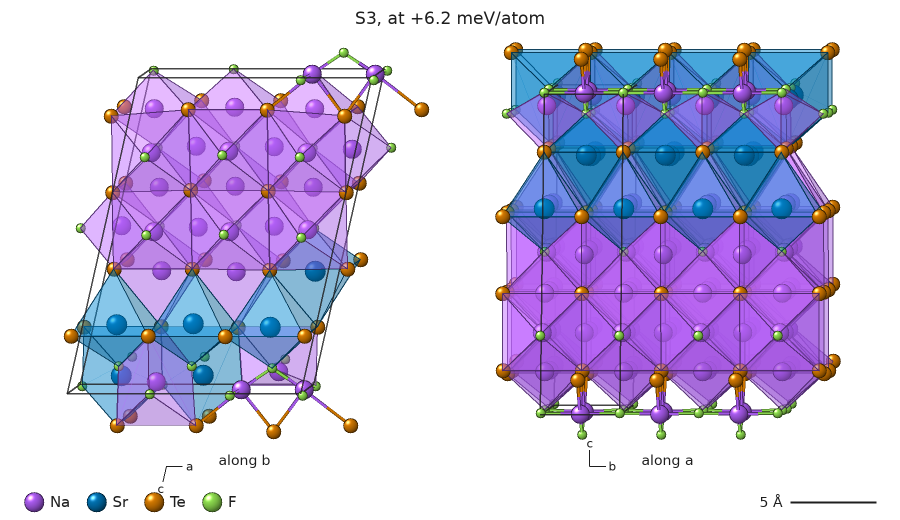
S3, at +6.2 meV/atom, seen along b (left) and along a (right), with its conventional cell outlined. Polyhedra are drawn round Na and Sr where four to nine neighbours enclose it.

S4, with 54 atoms in the cell that was calculated:
Pm; a 13.853, b 4.638, c 19.177, α 90.0, β 103.9, γ 90.0
Na 1a 0.574 0.000 0.644
Na 1b 0.720 0.500 0.003
Na 1b 0.525 0.500 0.501
Na 1a 0.837 0.000 0.955
Na 1b 0.434 0.500 0.246
Na 1a 0.601 0.000 0.246
Na 1a 0.480 0.000 0.373
Na 1a 0.392 0.000 0.121
Na 1a 0.686 0.000 0.505
Na 1b 0.345 0.500 0.980
Na 1b 0.184 0.500 0.493
Na 1b 0.102 0.500 0.250
Na 1a 0.267 0.000 0.246
Na 1a 0.145 0.000 0.374
Na 1a 0.049 0.000 0.127
Na 1a 0.358 0.000 0.496
Na 1a 0.892 0.000 0.643
Na 1b 0.985 0.500 0.003
Na 1b 0.848 0.500 0.503
Na 1b 0.769 0.500 0.251
Na 1a 0.936 0.000 0.255
Na 1a 0.805 0.000 0.376
Na 1a 0.739 0.000 0.127
Na 1a 0.011 0.000 0.497
Sr 1b 0.786 0.500 0.800
Sr 1b 0.453 0.500 0.795
Sr 1a 0.232 0.000 0.638
Sr 1a 0.520 0.000 0.972
Sr 1b 0.115 0.500 0.795
Sr 1a 0.166 0.000 0.972
Te 1a 0.623 0.000 0.820
Te 1b 0.726 0.500 0.624
Te 1b 0.641 0.500 0.371
Te 1b 0.560 0.500 0.115
Te 1a 0.291 0.000 0.815
Te 1b 0.392 0.500 0.619
Te 1b 0.310 0.500 0.372
Te 1b 0.221 0.500 0.116
Te 1a 0.962 0.000 0.820
Te 1b 0.060 0.500 0.620
Te 1b 0.978 0.500 0.377
Te 1b 0.897 0.500 0.136
F 1a 0.352 0.000 0.000
F 1b 0.830 0.500 0.933
F 1a 0.520 0.000 0.496
F 1a 0.433 0.000 0.244
F 1a 0.010 0.000 0.007
F 1b 0.481 0.500 0.927
F 1a 0.188 0.000 0.503
F 1a 0.104 0.000 0.251
F 1a 0.699 0.000 0.007
F 1b 0.175 0.500 0.927
F 1a 0.849 0.000 0.499
F 1a 0.767 0.000 0.251
Na has 5 or 6 Te/F at 2.23–3.46 Å (uncounted ones from 3.29); Sr has 6 to 8 Te/F at 2.41–3.81 Å (uncounted ones from 3.82).
Volume 22.15 Å³/atom. Energy +6.6 meV/atom.
By those neighbours, the Na polyhedra share corners, edges and faces with one another and form a three-dimensional network; the Sr polyhedra share corners, edges and faces with one another and form sheets. All the bonds between cations and anions together form a three-dimensional network.

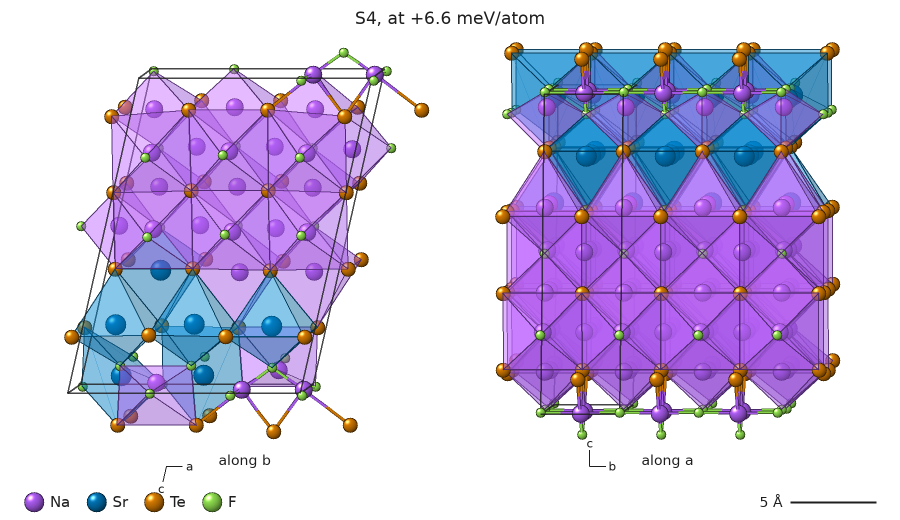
S4, at +6.6 meV/atom, seen along b (left) and along a (right), with its conventional cell outlined. Polyhedra are drawn round Na and Sr where four to nine neighbours enclose it.

S5, with 54 atoms in the cell that was calculated:
P1; a 6.556, b 10.347, c 19.093, α 77.5, β 80.2, γ 71.9
Na 0.648 0.128 0.991
Na 0.824 0.309 0.497
Na 0.900 0.400 0.248
Na 0.400 0.400 0.248
Na 0.523 0.523 0.375
Na 0.610 0.617 0.124
Na 0.314 0.310 0.497
Na 0.763 0.770 0.643
Na 0.988 0.508 0.992
Na 0.140 0.656 0.498
Na 0.231 0.732 0.249
Na 0.731 0.731 0.251
Na 0.854 0.862 0.374
Na 0.936 0.929 0.124
Na 0.649 0.655 0.498
Na 0.103 0.098 0.643
Na 0.319 0.820 0.985
Na 0.480 0.981 0.502
Na 0.824 0.825 0.971
Na 0.563 0.065 0.247
Na 0.064 0.065 0.246
Na 0.192 0.186 0.373
Na 0.273 0.273 0.126
Na 0.980 0.981 0.503
Sr 0.557 0.042 0.799
Sr 0.434 0.435 0.640
Sr 0.147 0.158 0.972
Sr 0.882 0.383 0.795
Sr 0.501 0.490 0.972
Sr 0.206 0.721 0.800
Te 0.374 0.375 0.820
Te 0.607 0.109 0.622
Te 0.690 0.192 0.372
Te 0.776 0.276 0.116
Te 0.704 0.704 0.820
Te 0.941 0.442 0.619
Te 0.023 0.524 0.374
Te 0.118 0.603 0.123
Te 0.045 0.046 0.819
Te 0.273 0.772 0.622
Te 0.357 0.856 0.373
Te 0.430 0.945 0.123
F 0.648 0.652 0.005
F 0.498 0.008 0.932
F 0.479 0.480 0.505
F 0.568 0.566 0.249
F 0.978 0.975 0.005
F 0.838 0.338 0.927
F 0.813 0.819 0.497
F 0.895 0.899 0.248
F 0.313 0.314 0.004
F 0.176 0.668 0.932
F 0.151 0.146 0.497
F 0.232 0.232 0.248
Na has 5 to 8 Te/F at 2.21–3.71 Å (uncounted ones from 2.78); Sr has 6 or 8 Te/F at 2.40–3.69 Å.
Volume 22.12 Å³/atom. Energy +8.6 meV/atom.
By those neighbours, the Na polyhedra share corners, edges and faces with one another and form a three-dimensional network; the Sr polyhedra share corners, edges and faces with one another and form sheets. All the bonds between cations and anions together form a three-dimensional network.

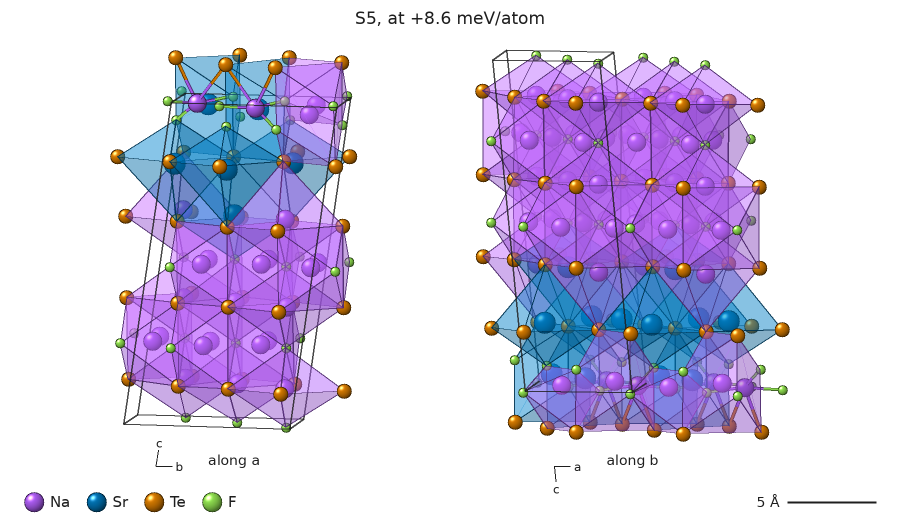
S5, at +8.6 meV/atom, seen along a (left) and along b (right), with its conventional cell outlined. Polyhedra are drawn round Na and Sr where four to nine neighbours enclose it.

S6, with 54 atoms in the cell that was calculated:
Cm; a 26.520, b 4.535, c 19.929, α 90.0, β 90.4, γ 90.0
Na 2a 0.122 0.500 0.832
Na 2a 0.363 0.000 0.342
Na 2a 0.437 0.500 0.747
Na 2a 0.061 0.000 0.913
Na 2a 0.496 0.000 0.499
Na 2a 0.497 0.000 0.665
Na 2a 0.123 0.500 0.998
Na 2a 0.372 0.000 0.502
Na 2a 0.121 0.500 0.499
Na 2a 0.375 0.000 0.992
Na 2a 0.433 0.500 0.418
Na 2a 0.058 0.000 0.581
Na 2a 0.002 0.500 0.163
Na 2a 0.496 0.000 0.333
Na 2a 0.121 0.500 0.664
Na 2a 0.271 0.500 0.263
Na 2a 0.123 0.500 0.169
Na 2a 0.373 0.000 0.666
Na 2a 0.441 0.500 0.075
Na 2a 0.060 0.000 0.251
Na 2a 0.498 0.000 0.830
Na 2a 0.000 0.500 0.995
Na 2a 0.121 0.500 0.332
Na 2a 0.373 0.000 0.829
Sr 2a 0.211 0.000 0.414
Sr 2a 0.282 0.500 0.913
Sr 2a 0.210 0.000 0.087
Sr 2a 0.282 0.500 0.583
Sr 2a 0.367 0.000 0.169
Sr 2a 0.211 0.000 0.748
Te 2a 0.436 0.500 0.914
Te 2a 0.061 0.000 0.749
Te 2a 0.308 0.500 0.749
Te 2a 0.184 0.000 0.582
Te 2a 0.434 0.500 0.584
Te 2a 0.057 0.000 0.416
Te 2a 0.308 0.500 0.421
Te 2a 0.181 0.000 0.250
Te 2a 0.436 0.500 0.246
Te 2a 0.061 0.000 0.080
Te 2a 0.310 0.500 0.078
Te 2a 0.186 0.000 0.916
F 2a 0.176 0.500 0.749
F 2a 0.317 0.000 0.585
F 2a 0.432 0.000 0.415
F 2a 0.059 0.500 0.582
F 2a 0.176 0.500 0.416
F 2a 0.312 0.000 0.256
F 2a 0.434 0.000 0.081
F 2a 0.058 0.500 0.249
F 2a 0.177 0.500 0.083
F 2a 0.318 0.000 0.913
F 2a 0.435 0.000 0.749
F 2a 0.061 0.500 0.914
Na has 4 or 6 Te/F at 2.17–3.84 Å (uncounted ones from 3.55); Sr has 6 Te/F at 2.27–3.49 Å.
Volume 22.19 Å³/atom. Energy +10.5 meV/atom.
By those neighbours, the Na polyhedra share corners, edges and faces with one another and form a three-dimensional network; the Sr polyhedra share corners and edges with one another and form sheets. All the bonds between cations and anions together form a three-dimensional network.

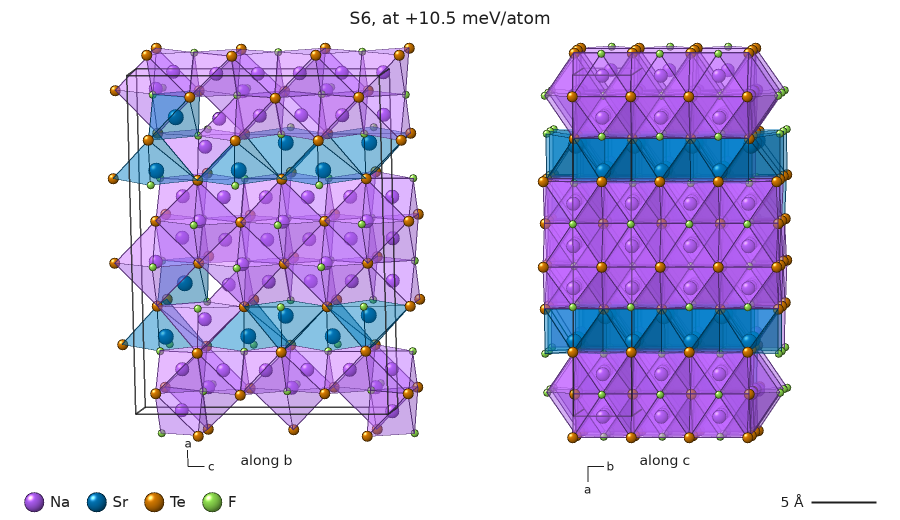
S6, at +10.5 meV/atom, seen along b (left) and along c (right), with its conventional cell outlined. Polyhedra are drawn round Na and Sr.

S7, with 54 atoms in the cell that was calculated:
P1; a 8.035, b 11.263, c 13.478, α 98.0, β 95.2, γ 91.7
Na 0.475 0.960 0.750
Na 0.496 0.229 0.872
Na 0.540 0.770 0.124
Na 0.848 0.833 0.999
Na 0.514 0.999 0.999
Na 0.580 0.038 0.258
Na 0.810 0.792 0.751
Na 0.897 0.874 0.248
Na 0.143 0.626 0.752
Na 0.162 0.897 0.874
Na 0.193 0.447 0.115
Na 0.516 0.502 0.998
Na 0.184 0.671 0.998
Na 0.227 0.708 0.249
Na 0.479 0.458 0.750
Na 0.621 0.342 0.447
Na 0.553 0.539 0.253
Na 0.808 0.294 0.749
Na 0.830 0.564 0.875
Na 0.863 0.103 0.115
Na 0.179 0.168 0.990
Na 0.847 0.336 0.996
Na 0.874 0.377 0.250
Na 0.145 0.124 0.748
Sr 0.258 0.980 0.439
Sr 0.776 0.015 0.572
Sr 0.237 0.213 0.255
Sr 0.921 0.654 0.430
Sr 0.452 0.676 0.573
Sr 0.116 0.346 0.572
Te 0.121 0.852 0.625
Te 0.829 0.063 0.873
Te 0.204 0.940 0.123
Te 0.454 0.187 0.625
Te 0.582 0.811 0.377
Te 0.496 0.730 0.874
Te 0.870 0.605 0.124
Te 0.245 0.483 0.377
Te 0.162 0.397 0.874
Te 0.536 0.270 0.118
Te 0.795 0.525 0.629
Te 0.922 0.145 0.376
F 0.413 0.122 0.362
F 0.328 0.062 0.873
F 0.706 0.937 0.126
F 0.078 0.808 0.360
F 0.294 0.524 0.642
F 0.997 0.731 0.876
F 0.370 0.607 0.125
F 0.625 0.858 0.641
F 0.744 0.483 0.362
F 0.958 0.191 0.640
F 0.663 0.397 0.874
F 0.036 0.273 0.125
Na has 5 or 6 Te/F at 2.16–3.56 Å (uncounted ones from 2.98); Sr has 6 Te/F at 2.29–3.46 Å.
Volume 22.25 Å³/atom. Energy +10.8 meV/atom.
By those neighbours, the Na polyhedra share corners, edges and faces with one another and form a three-dimensional network; the Sr polyhedra share corners and edges with one another and form sheets. All the bonds between cations and anions together form a three-dimensional network.

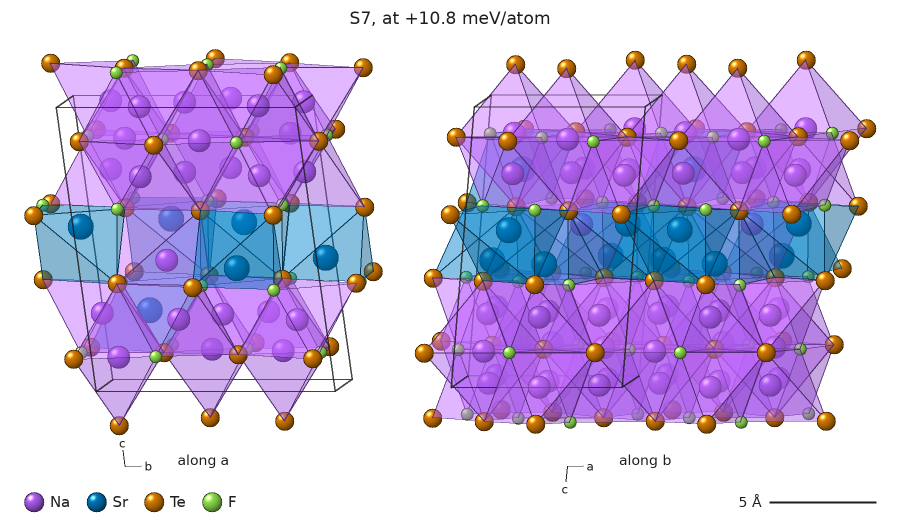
S7, at +10.8 meV/atom, seen along a (left) and along b (right), with its conventional cell outlined. Polyhedra are drawn round Na and Sr.

S8, with 54 atoms in the cell that was calculated:
P1; a 8.045, b 11.253, c 13.481, α 97.6, β 95.8, γ 91.5
Na 0.121 0.627 0.750
Na 0.541 0.543 0.250
Na 0.187 0.438 0.126
Na 0.150 0.895 0.876
Na 0.166 0.669 0.001
Na 0.834 0.837 0.002
Na 0.796 0.798 0.748
Na 0.209 0.709 0.248
Na 0.205 0.206 0.249
Na 0.852 0.105 0.128
Na 0.808 0.573 0.883
Na 0.829 0.337 0.011
Na 0.498 0.504 0.004
Na 0.446 0.465 0.756
Na 0.879 0.374 0.252
Na 0.746 0.981 0.554
Na 0.467 0.959 0.748
Na 0.872 0.877 0.250
Na 0.520 0.771 0.124
Na 0.465 0.232 0.885
Na 0.497 0.000 0.002
Na 0.160 0.165 0.001
Na 0.136 0.110 0.740
Na 0.541 0.038 0.251
Sr 0.428 0.679 0.570
Sr 0.903 0.658 0.427
Sr 0.107 0.347 0.560
Sr 0.575 0.317 0.425
Sr 0.791 0.285 0.746
Sr 0.236 0.986 0.431
Te 0.854 0.605 0.127
Te 0.480 0.729 0.876
Te 0.233 0.481 0.374
Te 0.105 0.850 0.622
Te 0.518 0.272 0.128
Te 0.141 0.398 0.879
Te 0.898 0.146 0.375
Te 0.772 0.518 0.623
Te 0.186 0.938 0.124
Te 0.811 0.066 0.881
Te 0.557 0.808 0.372
Te 0.438 0.189 0.623
F 0.272 0.525 0.640
F 0.059 0.810 0.358
F 0.352 0.604 0.125
F 0.978 0.732 0.875
F 0.971 0.200 0.639
F 0.729 0.476 0.360
F 0.020 0.272 0.127
F 0.641 0.397 0.876
F 0.604 0.850 0.639
F 0.392 0.141 0.360
F 0.686 0.938 0.126
F 0.311 0.061 0.874
Na has 5 or 6 Te/F at 2.17–3.56 Å (uncounted ones from 3.04); Sr has 6 Te/F at 2.29–3.49 Å.
Volume 22.27 Å³/atom. Energy +11.4 meV/atom.
By those neighbours, the Na polyhedra share corners, edges and faces with one another and form a three-dimensional network; the Sr polyhedra share corners and edges with one another and form sheets. All the bonds between cations and anions together form a three-dimensional network.

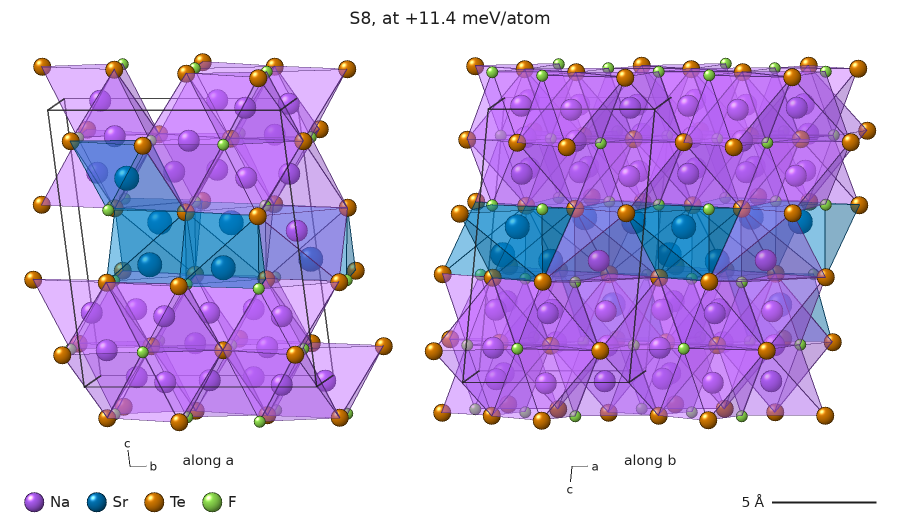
S8, at +11.4 meV/atom, seen along a (left) and along b (right), with its conventional cell outlined. Polyhedra are drawn round Na and Sr.

S9, with 54 atoms in the cell that was calculated:
P1; a 6.627, b 13.480, c 13.658, α 99.7, β 90.1, γ 90.3
Na 0.241 0.444 0.050
Na 0.004 0.748 0.124
Na 0.251 0.872 0.313
Na 0.764 0.113 0.015
Na 0.507 0.988 0.165
Na 0.007 0.995 0.167
Na 0.993 0.254 0.204
Na 0.494 0.745 0.124
Na 0.498 0.248 0.542
Na 0.002 0.749 0.456
Na 0.252 0.874 0.646
Na 0.761 0.115 0.356
Na 0.502 0.997 0.502
Na 0.002 0.997 0.503
Na 0.999 0.247 0.544
Na 0.499 0.749 0.456
Na 0.499 0.252 0.880
Na 0.001 0.752 0.794
Na 0.250 0.874 0.979
Na 0.750 0.125 0.689
Na 0.502 0.999 0.831
Na 0.002 0.998 0.829
Na 0.002 0.252 0.879
Na 0.498 0.752 0.795
Sr 0.751 0.569 0.259
Sr 0.493 0.254 0.204
Sr 0.238 0.440 0.415
Sr 0.746 0.577 0.599
Sr 0.249 0.429 0.739
Sr 0.748 0.569 0.929
Te 0.753 0.874 0.312
Te 0.253 0.118 0.021
Te 0.250 0.624 0.273
Te 0.751 0.374 0.061
Te 0.750 0.871 0.645
Te 0.254 0.122 0.353
Te 0.247 0.626 0.607
Te 0.741 0.376 0.398
Te 0.752 0.874 0.980
Te 0.251 0.124 0.687
Te 0.249 0.627 0.934
Te 0.749 0.378 0.727
F 0.230 0.362 0.246
F 0.750 0.640 0.106
F 0.252 0.871 0.146
F 0.752 0.125 0.187
F 0.246 0.359 0.561
F 0.750 0.638 0.439
F 0.252 0.874 0.480
F 0.752 0.124 0.522
F 0.250 0.359 0.888
F 0.748 0.642 0.776
F 0.251 0.875 0.812
F 0.753 0.124 0.854
Na has 5 or 6 Te/F at 2.15–3.56 Å (uncounted ones from 3.07); Sr has 6 Te/F at 2.28–3.51 Å.
Volume 22.27 Å³/atom. Energy +12.4 meV/atom.
By those neighbours, the Na polyhedra share corners, edges and faces with one another and form a three-dimensional network; the Sr polyhedra share corners and edges with one another and form sheets. All the bonds between cations and anions together form a three-dimensional network.

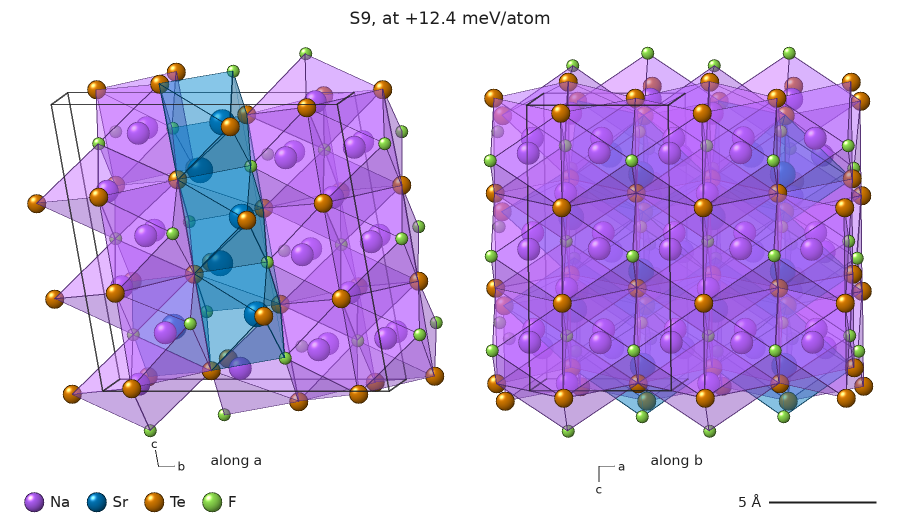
S9, at +12.4 meV/atom, seen along a (left) and along b (right), with its conventional cell outlined. Polyhedra are drawn round Na and Sr.

S10, with 54 atoms in the cell that was calculated:
Pm; a 14.066, b 4.623, c 19.039, α 90.0, β 101.8, γ 90.0
Na 1a 0.753 0.000 0.788
Na 1b 0.567 0.500 0.644
Na 1a 0.728 0.000 0.014
Na 1a 0.522 0.000 0.504
Na 1b 0.782 0.500 0.916
Na 1a 0.445 0.000 0.252
Na 1b 0.612 0.500 0.249
Na 1b 0.484 0.500 0.375
Na 1b 0.410 0.500 0.128
Na 1b 0.684 0.500 0.505
Na 1a 0.377 0.000 0.007
Na 1a 0.179 0.000 0.494
Na 1a 0.111 0.000 0.252
Na 1b 0.277 0.500 0.250
Na 1b 0.146 0.500 0.376
Na 1b 0.067 0.500 0.128
Na 1b 0.355 0.500 0.498
Na 1b 0.873 0.500 0.654
Na 1a 0.844 0.000 0.506
Na 1a 0.779 0.000 0.252
Na 1b 0.945 0.500 0.254
Na 1b 0.808 0.500 0.376
Na 1b 0.752 0.500 0.127
Na 1b 0.005 0.500 0.499
Sr 1a 0.435 0.000 0.795
Sr 1b 0.219 0.500 0.639
Sr 1b 0.529 0.500 0.968
Sr 1a 0.095 0.000 0.796
Sr 1a 0.980 0.000 0.970
Sr 1b 0.192 0.500 0.974
Te 1b 0.596 0.500 0.811
Te 1a 0.716 0.000 0.622
Te 1a 0.644 0.000 0.370
Te 1a 0.575 0.000 0.119
Te 1b 0.270 0.500 0.817
Te 1a 0.378 0.000 0.618
Te 1a 0.311 0.000 0.373
Te 1a 0.240 0.000 0.118
Te 1b 0.946 0.500 0.828
Te 1a 0.049 0.000 0.621
Te 1a 0.980 0.000 0.376
Te 1a 0.913 0.000 0.132
F 1b 0.371 0.500 0.006
F 1a 0.809 0.000 0.928
F 1b 0.515 0.500 0.497
F 1b 0.443 0.500 0.248
F 1b 0.038 0.500 0.009
F 1a 0.475 0.000 0.929
F 1b 0.181 0.500 0.504
F 1b 0.113 0.500 0.251
F 1b 0.702 0.500 0.007
F 1a 0.140 0.000 0.931
F 1b 0.844 0.500 0.495
F 1b 0.777 0.500 0.250
Na has 5 or 6 Te/F at 2.18–3.53 Å (uncounted ones from 2.97); Sr has 6 or 7 Te/F at 2.37–3.64 Å.
Volume 22.44 Å³/atom. Energy +12.8 meV/atom.
By those neighbours, the Na polyhedra share corners, edges and faces with one another and form a three-dimensional network; the Sr polyhedra share corners, edges and faces with one another and form chains. All the bonds between cations and anions together form a three-dimensional network.

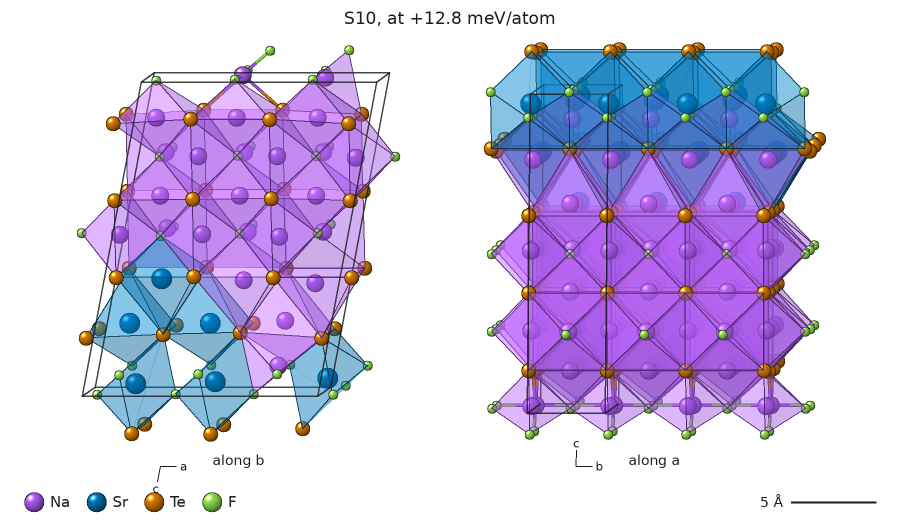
S10, at +12.8 meV/atom, seen along b (left) and along a (right), with its conventional cell outlined. Polyhedra are drawn round Na and Sr where four to nine neighbours enclose it.

S11, with 54 atoms in the cell that was calculated:
P1; a 8.029, b 11.241, c 13.500, α 97.5, β 95.8, γ 91.7
Na 0.648 0.536 0.246
Na 0.547 0.952 0.748
Na 0.573 0.229 0.874
Na 0.945 0.106 0.122
Na 0.930 0.836 0.998
Na 0.595 0.001 0.998
Na 0.973 0.374 0.252
Na 0.876 0.788 0.747
Na 0.520 0.681 0.580
Na 0.299 0.209 0.251
Na 0.222 0.631 0.745
Na 0.236 0.897 0.872
Na 0.627 0.771 0.117
Na 0.596 0.498 0.995
Na 0.263 0.663 0.989
Na 0.632 0.045 0.250
Na 0.554 0.466 0.748
Na 0.956 0.886 0.256
Na 0.885 0.294 0.752
Na 0.909 0.562 0.873
Na 0.287 0.426 0.116
Na 0.259 0.164 0.998
Na 0.927 0.331 0.999
Na 0.218 0.125 0.752
Sr 0.663 0.327 0.434
Sr 0.854 0.014 0.576
Sr 0.333 0.997 0.441
Sr 0.988 0.656 0.444
Sr 0.188 0.349 0.576
Sr 0.303 0.707 0.252
Te 0.193 0.859 0.626
Te 0.905 0.063 0.875
Te 0.615 0.271 0.126
Te 0.531 0.191 0.627
Te 0.989 0.149 0.380
Te 0.575 0.731 0.880
Te 0.280 0.936 0.126
Te 0.655 0.816 0.374
Te 0.241 0.395 0.875
Te 0.952 0.604 0.123
Te 0.864 0.519 0.627
Te 0.318 0.478 0.374
F 0.823 0.477 0.362
F 0.405 0.062 0.875
F 0.115 0.268 0.125
F 0.486 0.146 0.363
F 0.363 0.523 0.640
F 0.073 0.730 0.873
F 0.782 0.941 0.126
F 0.700 0.861 0.640
F 0.143 0.816 0.365
F 0.033 0.192 0.643
F 0.741 0.397 0.875
F 0.453 0.602 0.125
Na has 6 Te/F at 2.17–3.59 Å; Sr has 6 Te/F at 2.34–3.50 Å.
Volume 22.23 Å³/atom. Energy +14.5 meV/atom.
By those neighbours, the Na polyhedra share corners, edges and faces with one another and form a three-dimensional network; the Sr polyhedra share corners and edges with one another and form sheets. All the bonds between cations and anions together form a three-dimensional network.

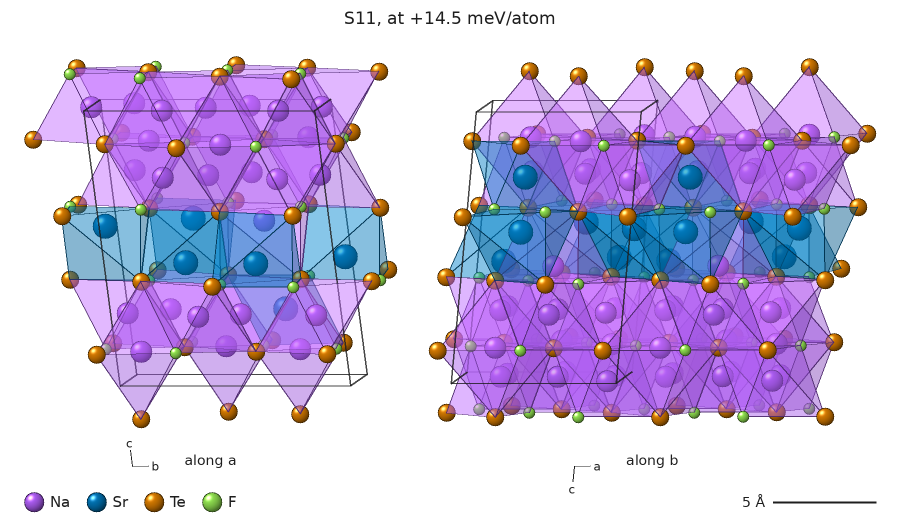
S11, at +14.5 meV/atom, seen along a (left) and along b (right), with its conventional cell outlined. Polyhedra are drawn round Na and Sr.

S12, with 54 atoms in the cell that was calculated:
P1; a 8.029, b 11.241, c 13.502, α 98.0, β 95.1, γ 91.7
Na 0.548 0.046 0.254
Na 0.790 0.790 0.750
Na 0.822 0.052 0.885
Na 0.192 0.936 0.126
Na 0.503 0.998 0.003
Na 0.170 0.164 0.006
Na 0.202 0.203 0.255
Na 0.463 0.956 0.750
Na 0.899 0.152 0.421
Na 0.870 0.368 0.256
Na 0.140 0.119 0.756
Na 0.161 0.397 0.886
Na 0.518 0.271 0.129
Na 0.840 0.332 0.013
Na 0.505 0.502 0.003
Na 0.542 0.540 0.250
Na 0.209 0.709 0.249
Na 0.444 0.466 0.746
Na 0.478 0.730 0.879
Na 0.856 0.604 0.130
Na 0.170 0.667 0.003
Na 0.834 0.830 0.004
Na 0.879 0.882 0.253
Na 0.122 0.626 0.751
Sr 0.570 0.823 0.425
Sr 0.413 0.174 0.557
Sr 0.760 0.515 0.560
Sr 0.792 0.288 0.749
Sr 0.236 0.487 0.426
Sr 0.093 0.847 0.568
Te 0.483 0.229 0.878
Te 0.524 0.769 0.126
Te 0.767 0.019 0.627
Te 0.229 0.975 0.374
Te 0.813 0.559 0.876
Te 0.854 0.102 0.122
Te 0.104 0.357 0.628
Te 0.558 0.315 0.375
Te 0.148 0.894 0.875
Te 0.188 0.437 0.126
Te 0.437 0.687 0.622
Te 0.896 0.647 0.375
F 0.724 0.974 0.361
F 0.277 0.022 0.640
F 0.647 0.892 0.876
F 0.356 0.103 0.127
F 0.062 0.313 0.362
F 0.595 0.359 0.636
F 0.986 0.227 0.877
F 0.689 0.437 0.128
F 0.392 0.643 0.358
F 0.938 0.690 0.639
F 0.314 0.564 0.876
F 0.022 0.770 0.126
Na has 6 Te/F at 2.17–3.60 Å; Sr has 6 Te/F at 2.34–3.50 Å.
Volume 22.23 Å³/atom. Energy +14.5 meV/atom.
By those neighbours, the Na polyhedra share corners, edges and faces with one another and form a three-dimensional network; the Sr polyhedra share corners and edges with one another and form sheets. All the bonds between cations and anions together form a three-dimensional network.

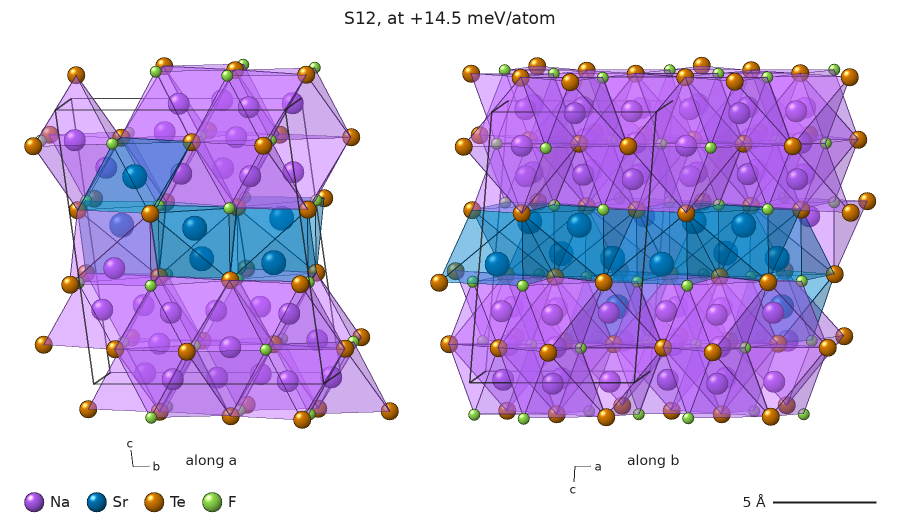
S12, at +14.5 meV/atom, seen along a (left) and along b (right), with its conventional cell outlined. Polyhedra are drawn round Na and Sr.

S13, with 54 atoms in the cell that was calculated:
P1; a 8.033, b 11.238, c 13.503, α 97.5, β 95.8, γ 91.7
Na 0.239 0.201 0.246
Na 0.472 0.951 0.749
Na 0.497 0.229 0.871
Na 0.538 0.773 0.124
Na 0.850 0.830 0.997
Na 0.519 0.998 0.998
Na 0.566 0.041 0.252
Na 0.803 0.787 0.748
Na 0.450 0.684 0.578
Na 0.892 0.875 0.250
Na 0.152 0.632 0.746
Na 0.161 0.896 0.875
Na 0.218 0.436 0.114
Na 0.525 0.503 0.998
Na 0.189 0.668 0.998
Na 0.224 0.709 0.250
Na 0.482 0.468 0.748
Na 0.547 0.555 0.257
Na 0.807 0.294 0.748
Na 0.837 0.562 0.872
Na 0.878 0.093 0.113
Na 0.187 0.164 0.995
Na 0.856 0.329 0.987
Na 0.142 0.124 0.750
Sr 0.261 0.985 0.433
Sr 0.777 0.011 0.575
Sr 0.924 0.666 0.443
Sr 0.579 0.326 0.442
Sr 0.115 0.349 0.577
Sr 0.893 0.375 0.250
Te 0.120 0.860 0.626
Te 0.830 0.063 0.874
Te 0.205 0.938 0.126
Te 0.453 0.187 0.626
Te 0.585 0.817 0.374
Te 0.500 0.730 0.881
Te 0.876 0.601 0.123
Te 0.242 0.478 0.374
Te 0.168 0.395 0.874
Te 0.542 0.270 0.123
Te 0.792 0.520 0.626
Te 0.914 0.149 0.378
F 0.416 0.144 0.362
F 0.331 0.062 0.874
F 0.708 0.937 0.125
F 0.078 0.811 0.361
F 0.291 0.523 0.639
F 0.999 0.729 0.874
F 0.374 0.606 0.126
F 0.626 0.860 0.641
F 0.735 0.483 0.364
F 0.957 0.191 0.641
F 0.666 0.397 0.872
F 0.043 0.268 0.122
Na has 6 Te/F at 2.17–3.60 Å; Sr has 6 Te/F at 2.34–3.51 Å.
Volume 22.25 Å³/atom. Energy +14.7 meV/atom.
By those neighbours, the Na polyhedra share corners, edges and faces with one another and form a three-dimensional network; the Sr polyhedra share corners and edges with one another and form sheets. All the bonds between cations and anions together form a three-dimensional network.

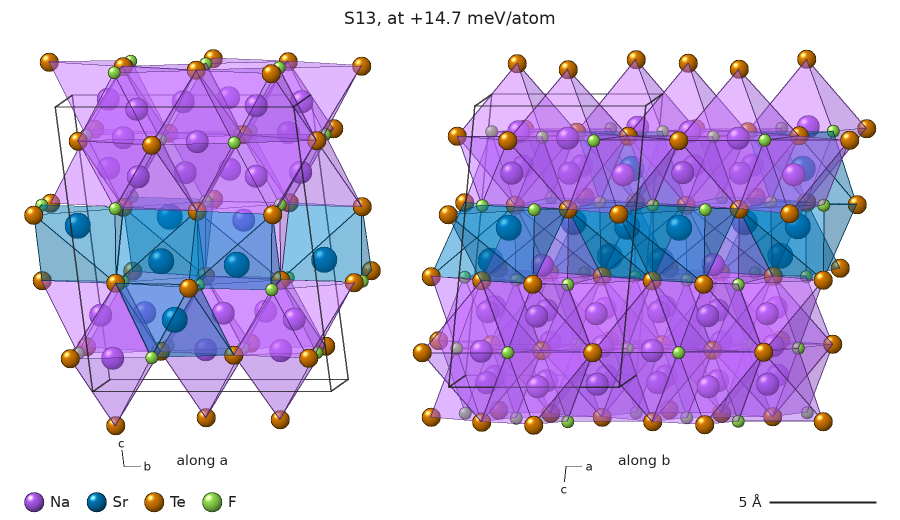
S13, at +14.7 meV/atom, seen along a (left) and along b (right), with its conventional cell outlined. Polyhedra are drawn round Na and Sr.

S14, with 54 atoms in the cell that was calculated:
P1; a 8.029, b 11.246, c 13.503, α 98.1, β 95.1, γ 91.7
Na 0.225 0.211 0.253
Na 0.484 0.941 0.750
Na 0.513 0.231 0.884
Na 0.539 0.771 0.125
Na 0.852 0.831 0.000
Na 0.523 0.998 0.004
Na 0.562 0.042 0.250
Na 0.807 0.785 0.744
Na 0.449 0.676 0.567
Na 0.890 0.874 0.248
Na 0.149 0.630 0.745
Na 0.171 0.888 0.886
Na 0.208 0.437 0.126
Na 0.523 0.501 0.001
Na 0.186 0.663 0.001
Na 0.227 0.706 0.249
Na 0.478 0.468 0.747
Na 0.559 0.544 0.249
Na 0.796 0.301 0.744
Na 0.834 0.563 0.876
Na 0.874 0.104 0.126
Na 0.193 0.166 0.011
Na 0.858 0.335 0.000
Na 0.895 0.376 0.248
Sr 0.256 0.985 0.424
Sr 0.766 0.006 0.561
Sr 0.921 0.656 0.429
Sr 0.588 0.328 0.428
Sr 0.112 0.355 0.562
Sr 0.143 0.124 0.750
Te 0.119 0.858 0.622
Te 0.833 0.063 0.876
Te 0.205 0.938 0.128
Te 0.452 0.188 0.622
Te 0.580 0.813 0.370
Te 0.499 0.730 0.881
Te 0.875 0.603 0.123
Te 0.245 0.479 0.371
Te 0.169 0.393 0.875
Te 0.543 0.271 0.125
Te 0.792 0.520 0.622
Te 0.913 0.147 0.376
F 0.412 0.145 0.360
F 0.336 0.060 0.876
F 0.708 0.938 0.125
F 0.075 0.809 0.358
F 0.289 0.521 0.638
F 0.999 0.727 0.874
F 0.373 0.603 0.125
F 0.631 0.858 0.637
F 0.745 0.478 0.357
F 0.947 0.194 0.636
F 0.667 0.397 0.873
F 0.041 0.270 0.126
Na has 6 Te/F at 2.14–3.51 Å; Sr has 6 Te/F at 2.33–3.49 Å.
Volume 22.25 Å³/atom. Energy +14.8 meV/atom.
By those neighbours, the Na polyhedra share corners, edges and faces with one another and form a three-dimensional network; the Sr polyhedra share corners and edges with one another and form sheets. All the bonds between cations and anions together form a three-dimensional network.

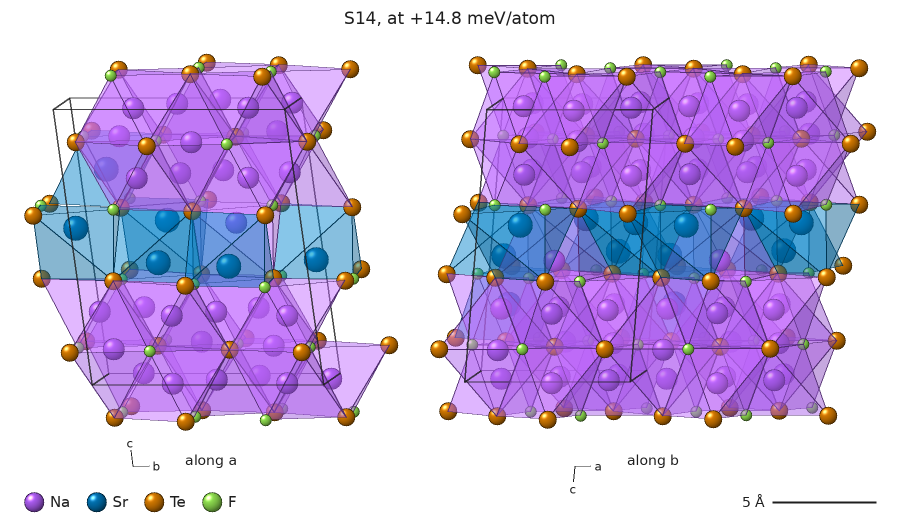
S14, at +14.8 meV/atom, seen along a (left) and along b (right), with its conventional cell outlined. Polyhedra are drawn round Na and Sr.

S15, with 54 atoms in the cell that was calculated:
Pm; a 14.010, b 4.627, c 19.369, α 90.0, β 106.1, γ 90.0
Na 1a 0.573 0.000 0.635
Na 1b 0.522 0.500 0.503
Na 1a 0.867 0.000 0.928
Na 1b 0.428 0.500 0.253
Na 1a 0.595 0.000 0.252
Na 1a 0.475 0.000 0.377
Na 1a 0.380 0.000 0.129
Na 1a 0.689 0.000 0.502
Na 1a 0.241 0.000 0.637
Na 1b 0.330 0.500 0.005
Na 1b 0.191 0.500 0.505
Na 1b 0.094 0.500 0.255
Na 1a 0.260 0.000 0.252
Na 1a 0.143 0.000 0.378
Na 1a 0.041 0.000 0.129
Na 1a 0.357 0.000 0.504
Na 1a 0.908 0.000 0.634
Na 1b 0.990 0.500 0.015
Na 1b 0.858 0.500 0.504
Na 1b 0.763 0.500 0.254
Na 1a 0.929 0.000 0.256
Na 1a 0.809 0.000 0.378
Na 1a 0.722 0.000 0.128
Na 1a 0.025 0.000 0.504
Sr 1b 0.799 0.500 0.786
Sr 1b 0.702 0.500 0.974
Sr 1b 0.462 0.500 0.791
Sr 1a 0.493 0.000 0.974
Sr 1b 0.134 0.500 0.791
Sr 1a 0.156 0.000 0.967
Te 1a 0.646 0.000 0.826
Te 1b 0.733 0.500 0.618
Te 1b 0.639 0.500 0.371
Te 1b 0.544 0.500 0.114
Te 1a 0.310 0.000 0.822
Te 1b 0.403 0.500 0.621
Te 1b 0.307 0.500 0.372
Te 1b 0.209 0.500 0.119
Te 1a 0.975 0.000 0.812
Te 1b 0.069 0.500 0.620
Te 1b 0.974 0.500 0.375
Te 1b 0.879 0.500 0.129
F 1a 0.337 0.000 0.008
F 1b 0.846 0.500 0.926
F 1a 0.521 0.000 0.498
F 1a 0.427 0.000 0.248
F 1a 0.009 0.000 0.008
F 1b 0.520 0.500 0.928
F 1a 0.190 0.000 0.499
F 1a 0.094 0.000 0.251
F 1a 0.672 0.000 0.008
F 1b 0.176 0.500 0.928
F 1a 0.855 0.000 0.499
F 1a 0.759 0.000 0.250
Na has 5 or 6 Te/F at 2.16–3.56 Å (uncounted ones from 3.39); Sr has 6 or 7 Te/F at 2.40–3.66 Å.
Volume 22.34 Å³/atom. Energy +14.9 meV/atom.
By those neighbours, the Na polyhedra share corners, edges and faces with one another and form a three-dimensional network; the Sr polyhedra share corners, edges and faces with one another and form sheets. All the bonds between cations and anions together form a three-dimensional network.

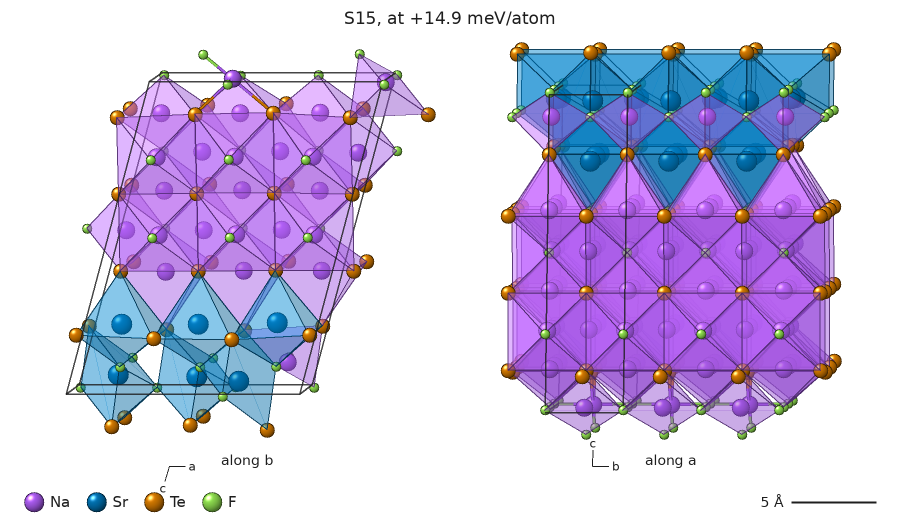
S15, at +14.9 meV/atom, seen along b (left) and along a (right), with its conventional cell outlined. Polyhedra are drawn round Na and Sr where four to nine neighbours enclose it.

S16, with 36 atoms in the cell that was calculated:
P1; a 4.532, b 13.319, c 13.489, α 90.5, β 99.6, γ 90.0
Na 0.642 0.751 0.259
Na 0.384 0.516 0.743
Na 0.955 0.628 0.884
Na 0.081 0.874 0.137
Na 0.518 0.750 0.011
Na 0.521 0.997 0.017
Na 0.643 0.000 0.262
Na 0.393 0.753 0.760
Na 0.784 0.397 0.558
Na 0.643 0.257 0.262
Na 0.395 0.994 0.766
Na 0.962 0.117 0.899
Na 0.081 0.379 0.137
Na 0.522 0.249 0.020
Na 0.517 0.502 0.009
Na 0.641 0.501 0.259
Sr 0.231 0.624 0.440
Sr 0.802 0.876 0.578
Sr 0.229 0.134 0.435
Sr 0.388 0.258 0.750
Te 0.956 0.877 0.888
Te 0.078 0.627 0.132
Te 0.829 0.634 0.632
Te 0.205 0.878 0.386
Te 0.958 0.373 0.889
Te 0.081 0.125 0.138
Te 0.830 0.123 0.634
Te 0.199 0.379 0.379
F 0.696 0.628 0.368
F 0.338 0.878 0.651
F 0.453 0.626 0.881
F 0.581 0.875 0.138
F 0.696 0.129 0.369
F 0.342 0.389 0.641
F 0.455 0.128 0.884
F 0.578 0.377 0.133
Na has 4 or 6 Te/F at 2.16–3.80 Å (uncounted ones from 3.54); Sr has 6 Te/F at 2.27–3.50 Å.
Volume 22.30 Å³/atom. Energy +15.5 meV/atom.
By those neighbours, the Na polyhedra share corners, edges and faces with one another and form a three-dimensional network; the Sr polyhedra share corners and edges with one another and form sheets. All the bonds between cations and anions together form a three-dimensional network.

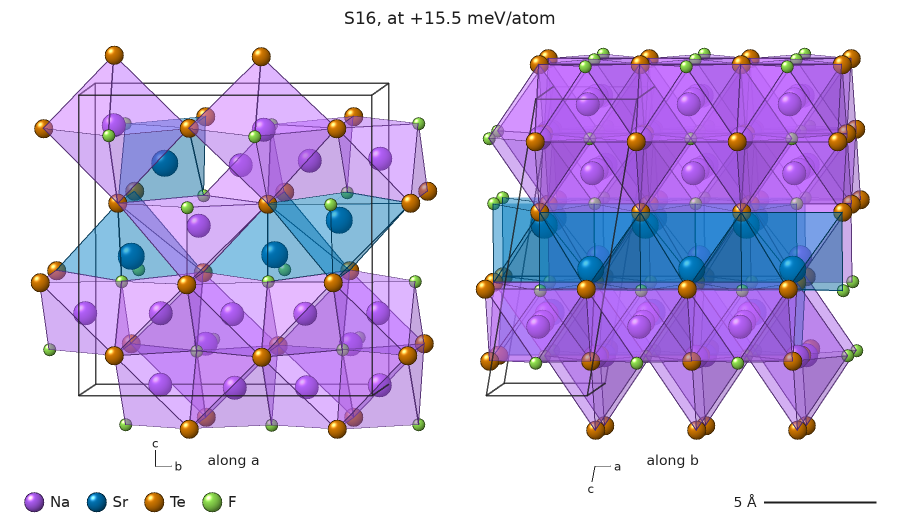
S16, at +15.5 meV/atom, seen along a (left) and along b (right), with its conventional cell outlined. Polyhedra are drawn round Na and Sr.

S40, with 54 atoms in the cell that was calculated:
P1; a 4.608, b 13.983, c 19.338, α 74.7, β 89.7, γ 89.9
Na 0.533 0.697 0.025
Na 0.534 0.514 0.511
Na 0.034 0.828 0.041
Na 0.525 0.426 0.756
Na 0.028 0.595 0.755
Na 0.030 0.470 0.632
Na 0.012 0.389 0.880
Na 0.033 0.683 0.510
Na 0.041 0.251 0.359
Na 0.571 0.306 0.089
Na 0.534 0.182 0.493
Na 0.530 0.091 0.746
Na 0.029 0.257 0.752
Na 0.032 0.137 0.621
Na 0.030 0.031 0.869
Na 0.034 0.346 0.505
Na 0.035 0.876 0.371
Na 0.532 0.977 0.993
Na 0.533 0.855 0.499
Na 0.529 0.759 0.752
Na 0.030 0.926 0.745
Na 0.031 0.809 0.625
Na 0.030 0.727 0.879
Na 0.033 0.020 0.491
Sr 0.538 0.834 0.206
Sr 0.038 0.573 0.364
Sr 0.546 0.486 0.204
Sr 0.038 0.506 0.023
Sr 0.033 0.084 0.237
Sr 0.031 0.164 0.002
Te 0.042 0.659 0.192
Te 0.536 0.724 0.387
Te 0.530 0.636 0.630
Te 0.522 0.549 0.882
Te 0.054 0.330 0.188
Te 0.539 0.400 0.383
Te 0.531 0.305 0.627
Te 0.528 0.210 0.875
Te 0.532 0.079 0.120
Te 0.533 0.060 0.367
Te 0.532 0.974 0.619
Te 0.530 0.882 0.867
F 0.980 0.337 0.003
F 0.536 0.832 0.075
F 0.034 0.518 0.501
F 0.026 0.426 0.756
F 0.032 0.997 0.989
F 0.540 0.523 0.072
F 0.034 0.186 0.495
F 0.030 0.093 0.746
F 0.032 0.684 0.001
F 0.035 0.906 0.246
F 0.033 0.850 0.500
F 0.029 0.761 0.749
Na has 4 to 6 Te/F at 2.21–3.53 Å (uncounted ones from 2.97); Sr has 6 or 7 Te/F at 2.41–3.56 Å.
Volume 22.25 Å³/atom. Energy +20.1 meV/atom.
By those neighbours, the Na polyhedra share corners, edges and faces with one another and form a three-dimensional network; the Sr polyhedra share corners and edges with one another and form sheets. All the bonds between cations and anions together form a three-dimensional network.

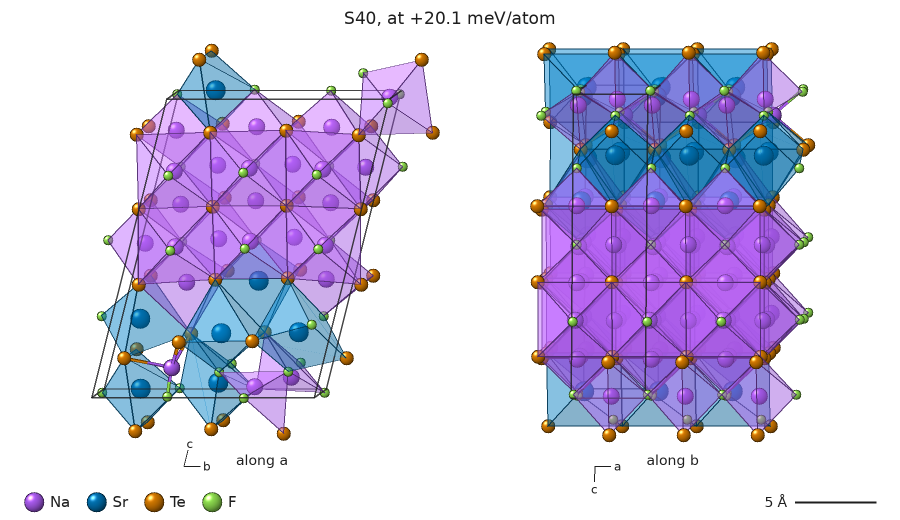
S40, at +20.1 meV/atom, seen along a (left) and along b (right), with its conventional cell outlined. Polyhedra are drawn round Na and Sr where four to nine neighbours enclose it.

S60, with 18 atoms in the cell that was calculated:
C2/m; a 26.130, b 4.551, c 6.685, α 90.0, β 94.8, γ 90.0
Na 4i 0.377 0.000 0.964
Na 4i 0.128 0.500 0.545
Na 4i 0.060 0.000 0.766
Na 2b 0.000 0.500 0.000
Na 2d 0.000 0.500 0.500
Sr 4i 0.270 0.500 0.709
Te 4i 0.066 0.000 0.273
Te 4i 0.182 0.000 0.824
F 4i 0.296 0.000 0.598
F 4i 0.061 0.500 0.769
Na has 5 or 6 Te/F at 2.28–3.38 Å (uncounted ones from 3.10); Sr has 7 Te/F at 2.50–3.86 Å.
Volume 22.01 Å³/atom. Energy +22.8 meV/atom.
By those neighbours, the Na polyhedra share corners, edges and faces with one another and form sheets; the Sr polyhedra share corners, edges and faces with one another and form sheets. All the bonds between cations and anions together form a three-dimensional network.

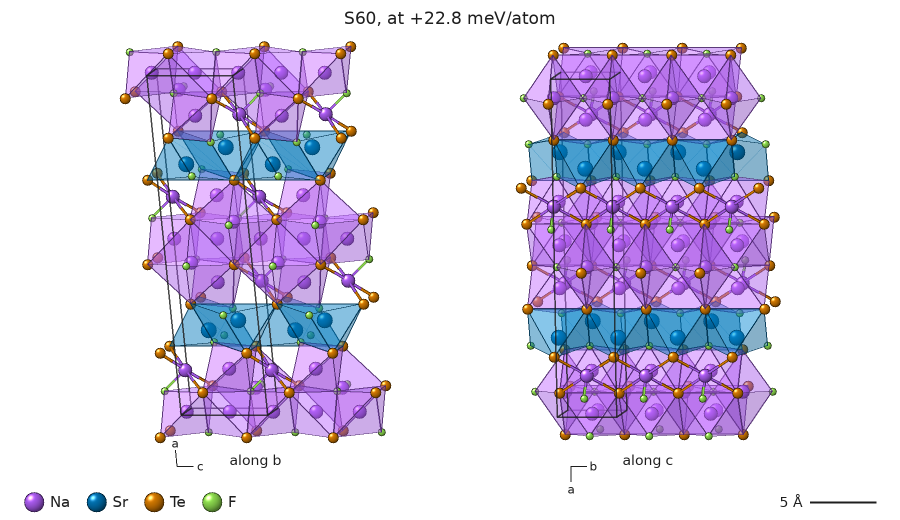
S60, at +22.8 meV/atom, seen along b (left) and along c (right), with its conventional cell outlined. Polyhedra are drawn round Na and Sr where four to nine neighbours enclose it.

S75, with 54 atoms in the cell that was calculated:
P1; a 4.543, b 13.394, c 20.239, α 91.4, β 90.8, γ 99.5
Na 0.466 0.950 0.843
Na 0.253 0.469 0.329
Na 0.805 0.589 0.416
Na 0.909 0.822 0.920
Na 0.344 0.698 0.836
Na 0.355 0.704 0.001
Na 0.480 0.955 0.002
Na 0.236 0.455 0.498
Na 0.231 0.456 0.004
Na 0.800 0.586 0.083
Na 0.895 0.823 0.597
Na 0.349 0.706 0.503
Na 0.339 0.698 0.671
Na 0.450 0.948 0.685
Na 0.245 0.465 0.164
Na 0.616 0.240 0.924
Na 0.492 0.960 0.164
Na 0.214 0.449 0.665
Na 0.780 0.575 0.751
Na 0.932 0.834 0.246
Na 0.366 0.711 0.166
Na 0.367 0.715 0.333
Na 0.515 0.965 0.323
Na 0.220 0.451 0.828
Sr 0.050 0.136 0.764
Sr 0.621 0.266 0.585
Sr 0.123 0.163 0.403
Sr 0.665 0.290 0.243
Sr 0.469 0.982 0.505
Sr 0.077 0.140 0.082
Te 0.784 0.580 0.583
Te 0.898 0.819 0.759
Te 0.709 0.349 0.405
Te 0.038 0.083 0.923
Te 0.808 0.591 0.247
Te 0.923 0.841 0.419
Te 0.674 0.334 0.079
Te 0.985 0.064 0.612
Te 0.783 0.568 0.918
Te 0.924 0.833 0.083
Te 0.651 0.328 0.753
Te 0.071 0.090 0.244
F 0.513 0.063 0.767
F 0.159 0.340 0.579
F 0.307 0.592 0.415
F 0.411 0.826 0.921
F 0.604 0.072 0.403
F 0.198 0.357 0.244
F 0.299 0.584 0.083
F 0.398 0.832 0.585
F 0.543 0.069 0.084
F 0.397 0.156 0.501
F 0.279 0.574 0.750
F 0.434 0.838 0.248
Na has 3 to 6 Te/F at 2.12–3.61 Å (uncounted ones from 3.56); Sr has 6 or 7 Te/F at 2.33–3.68 Å.
Volume 22.48 Å³/atom. Energy +24.6 meV/atom.
By those neighbours, the Na polyhedra share corners, edges and faces with one another and form a three-dimensional network; the Sr polyhedra share corners, edges and faces with one another and form sheets. All the bonds between cations and anions together form a three-dimensional network.

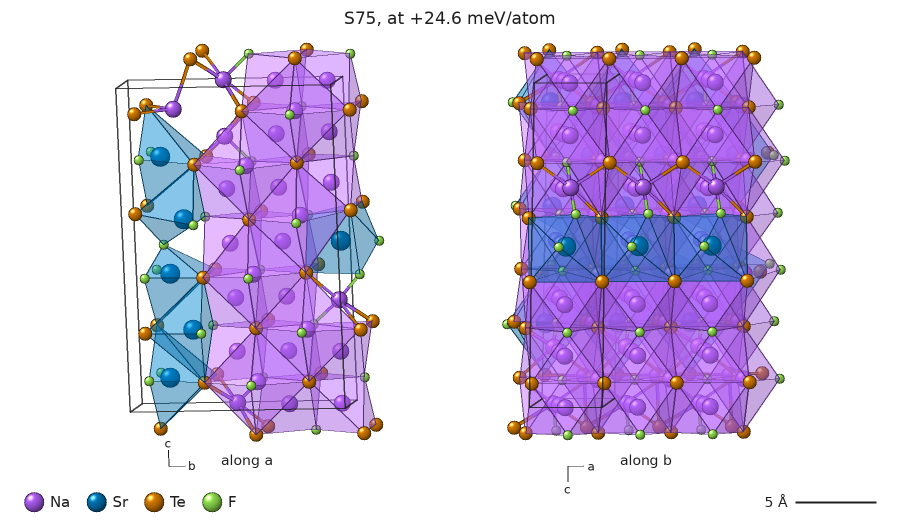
S75, at +24.6 meV/atom, seen along a (left) and along b (right), with its conventional cell outlined. Polyhedra are drawn round Na and Sr where four to nine neighbours enclose it.

The lowest state's formation energy from the elements is -2.109 eV per atom. It lies at +40.9 meV/atom against the lowest mixture of the competing phases that were tried. At 0 K in this potential, Na4SrTe2F2 is unstable against decomposition into SrF2 and Na2Te. In this potential, at 100, 200, 300, 450, 600, 750 and 900 K Na4SrTe2F2 is unstable, and would split into Na2Te and SrF2.
